# The statistical mechanics of CoRe6Au

CoRe6Au is treated as an alloy, with no charges. This works out the orderings within each of its polymorphs, which polymorph is lowest at each temperature, and whether it would split into other compounds. These energies come from a learned interatomic potential, not from DFT, and are for static structures at zero pressure. Heights are in meV per atom above the lowest state that the search found. A structure is given by its space group, its conventional cell in Å and degrees, and one atom of each site, with its Wyckoff position and fractional coordinates. Wave vectors and meshes refer to the primitive cell that was calculated, which isn't always the one printed. An atom's neighbours are those within 1.2 times the distance of its nearest, with each distance scaled by the two atoms' covalent radii, and any within the sum of those radii.

## Exchanges

The energy in eV to exchange two atoms and relax, from the cheapest to the dearest exchange tried:
In S1, in a cell of 64 atoms: Co with Re, 0.75 to 1.08; Co with Au, 0.09 to 0.17; Re with Au, 0.92 to 1.18.
In S59, in a cell of 48 atoms: Co with Re, 0.42 to 0.69; Co with Au, 0.18 to 0.48; Re with Au, 0.40 to 1.03.
In S1639, in a cell of 48 atoms: Co with Re, 0.12 to 0.59; Co with Au, 0.27 to 0.98; Re with Au, 0.24 to 0.95.

## Framework F1

Framework F1 was taken from state S1. In its cell of 64 atoms, Co and Au share sites, which gives 12870 arrangements. With the shared sites taken as alike it has space group P63/mmc, and 64 symmetry operations map the cell on itself. Symmetry leaves 265 distinct ones, and all were relaxed.

At 900 K, kT = 0.07756 eV. For F1, the 10 largest terms g exp(−ΔE/kT), with ΔE in eV for the cell of 64 atoms above its lowest ordering, and g the number of arrangements that an ordering stands for:
64 × exp(−0.1244/0.07756) = 12.88
32 × exp(−0.0872/0.07756) = 10.39
64 × exp(−0.1489/0.07756) = 9.388
64 × exp(−0.1539/0.07756) = 8.796
64 × exp(−0.1633/0.07756) = 7.791
64 × exp(−0.1647/0.07756) = 7.657
64 × exp(−0.1647/0.07756) = 7.651
64 × exp(−0.1649/0.07756) = 7.638
64 × exp(−0.1679/0.07756) = 7.341
64 × exp(−0.1723/0.07756) = 6.941
The other 255 orderings add 407.7.
Z = 494.2, so F = −kT ln Z = -0.4811 eV for the cell, or -7.52 meV/atom. The mean ΔE is 0.2186 eV, so S = ln Z + ⟨ΔE⟩/kT = 6.203 + 2.819 = 9.022 k for the cell, against ln 12870 = 9.462 k for a random arrangement.

The lowest ordering of F1:
Pmmn (origin choice 1); a 4.384, b 5.471, c 9.504, α 90.0, β 90.0, γ 90.0
Co 2b 0.000 0.500 0.083
Re 2b 0.000 0.500 0.594
Re 4e 0.500 0.255 0.677
Re 2a 0.000 0.000 0.082
Re 4e 0.500 0.755 0.161
Au 2a 0.000 0.000 0.582
Co has 12 neighbours at 2.68–2.74 Å; Re has 12 neighbours at 2.65–2.93 Å; Au has 12 neighbours at 2.74–2.82 Å.
Volume 14.25 Å³/atom. Energy 0.0 meV/atom.

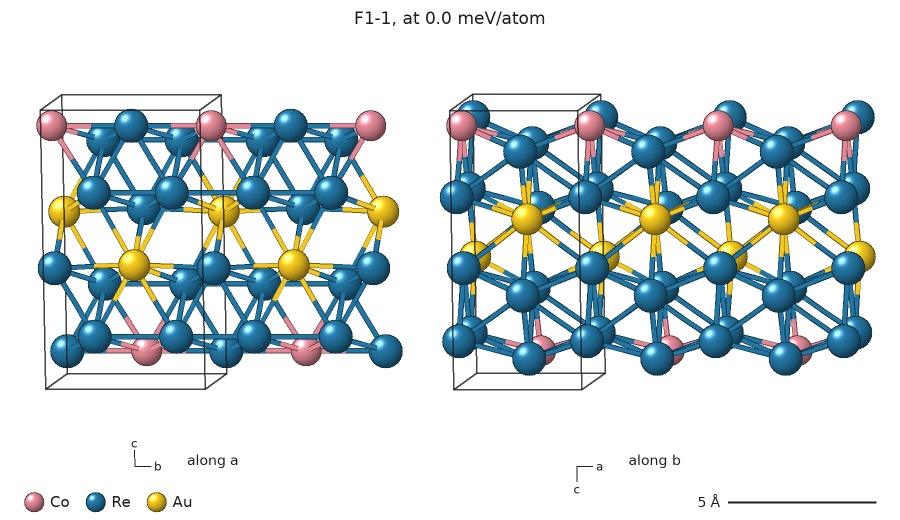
F1-1, at 0.0 meV/atom, seen along a (left) and along b (right), with its conventional cell outlined.

The special quasirandom structure of F1, relaxed:
C2; a 17.565, b 10.955, c 12.918, α 90.0, β 132.8, γ 90.0
Co 4c 0.229 0.188 0.833
Co 4c 0.521 0.187 0.166
Co 4c 0.020 0.437 0.667
Co 4c 0.229 0.687 0.833
Re 4c 0.233 0.938 0.840
Re 4c 0.897 0.810 0.920
Re 4c 0.398 0.064 0.921
Re 4c 0.105 0.070 0.584
Re 4c 0.102 0.311 0.582
Re 4c 0.771 0.688 0.667
Re 4c 0.978 0.192 0.336
Re 4c 0.648 0.569 0.421
Re 4c 0.144 0.310 0.419
Re 4c 0.352 0.311 0.079
Re 4c 0.354 0.063 0.083
Re 4c 0.517 0.941 0.163
Re 4c 0.858 0.566 0.586
Re 4c 0.855 0.805 0.584
Re 4c 0.021 0.683 0.667
Re 4c 0.734 0.687 0.337
Re 4c 0.899 0.564 0.418
Re 4c 0.896 0.805 0.416
Re 4c 0.228 0.437 0.836
Re 4c 0.395 0.816 0.919
Re 4c 0.394 0.559 0.918
Re 4c 0.351 0.815 0.082
Re 4c 0.349 0.562 0.078
Re 4c 0.017 0.933 0.159
Au 4c 0.270 0.937 0.666
Au 4c 0.979 0.938 0.334
Au 4c 0.729 0.437 0.333
Au 4c 0.521 0.687 0.167
Co has 12 neighbours at 2.67–2.74 Å; Re has 12 neighbours at 2.61–2.91 Å; Au has 12 neighbours at 2.73–2.79 Å.
Volume 14.24 Å³/atom. Energy +5.4 meV/atom.

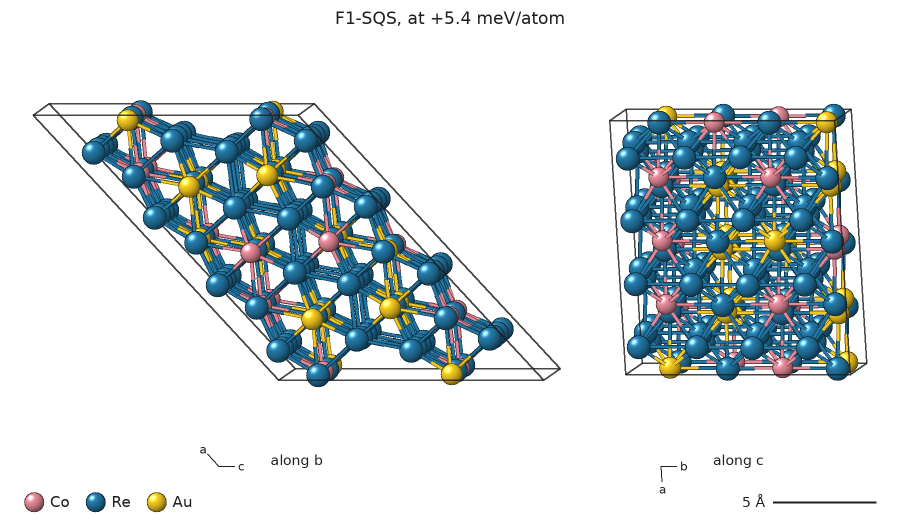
F1-SQS, at +5.4 meV/atom, seen along b (left) and along c (right), with its conventional cell outlined.

## Framework F2

Framework F2 was taken from state S59. In its cell of 32 atoms, Co, Re and Au share sites, which gives 736281000 arrangements. With the shared sites taken as alike it has space group P63/mmc, and 128 symmetry operations map the cell on itself. 1337 distinct ones were relaxed. A lattice cluster expansion proposed most of them, by importance sampling, but every energy is the potential's own.

At 300 K, kT = 0.02585 eV. For F2, the 10 largest terms g exp(−ΔE/kT), with ΔE in eV for the cell of 32 atoms above its lowest ordering, and g the number of arrangements that an ordering stands for:
16 × exp(−0.0000/0.02585) = 16
32 × exp(−0.0753/0.02585) = 1.737
128 × exp(−0.1388/0.02585) = 0.5974
32 × exp(−0.1335/0.02585) = 0.1832
16 × exp(−0.1504/0.02585) = 0.04753
32 × exp(−0.1905/0.02585) = 0.02016
16 × exp(−0.2315/0.02585) = 0.002069
9604 × exp(−0.4703/0.02585) = 0.0001207
32 × exp(−0.4184/0.02585) = 2.998e-06
283.7 × exp(−0.5193/0.02585) = 5.366e-07
The other 1327 orderings add 1.128e-06.
Z = 18.59, so F = −kT ln Z = -0.0756 eV for the cell, or -2.36 meV/atom. The mean ΔE is 0.0134 eV, so S = ln Z + ⟨ΔE⟩/kT = 2.922 + 0.520 = 3.442 k for the cell, against ln 736281000 = 20.417 k for a random arrangement.

At 900 K, kT = 0.07756 eV. For F2, the 10 largest terms g exp(−ΔE/kT), with ΔE in eV for the cell of 32 atoms above its lowest ordering, and g the number of arrangements that an ordering stands for:
9604 × exp(−0.4703/0.07756) = 22.33
128 × exp(−0.1388/0.07756) = 21.39
16 × exp(−0.0000/0.07756) = 16
32 × exp(−0.0753/0.07756) = 12.12
32 × exp(−0.1335/0.07756) = 5.725
32 × exp(−0.1905/0.07756) = 2.743
16 × exp(−0.1504/0.07756) = 2.3
1.634e+04 × exp(−0.7184/0.07756) = 1.551
16 × exp(−0.2315/0.07756) = 0.8091
5.573e+04 × exp(−0.8869/0.07756) = 0.6023
The other 1327 orderings add 12.2.
Z = 97.76, so F = −kT ln Z = -0.3554 eV for the cell, or -11.11 meV/atom. The mean ΔE is 0.2903 eV, so S = ln Z + ⟨ΔE⟩/kT = 4.583 + 3.743 = 8.326 k for the cell, against ln 736281000 = 20.417 k for a random arrangement.

For F2 against temperature: the mean energy and the free energy of the arrangements (meV/atom above the lowest state, without vibrations), their entropy and heat capacity (k per atom), the lowest ordering's share, and the Warren–Cowley parameters of nearest shared sites (Co-Re, Co-Au, Re-Au), which are negative where unlike neighbours are commoner than by chance. Where the atoms' sizes differ much, that shell can miss the longer bonds, and since the parameters are normalised by the overall composition they can then pass their usual bounds. An ordering's symmetry copies count as arrangements here. A random arrangement's entropy is 0.638 k per atom.
100 K: E +11.8, F +11.0, S 0.087, C 0.001, lowest 100%, α -0.33 1.00 -0.33
200 K: E +11.9, F +10.3, S 0.092, C 0.021, lowest 97%, α -0.33 1.00 -0.33
300 K: E +12.2, F +9.4, S 0.108, C 0.058, lowest 86%, α -0.33 1.00 -0.33
450 K: E +13.1, F +7.8, S 0.136, C 0.077, lowest 62%, α -0.33 1.00 -0.33
600 K: E +14.3, F +5.9, S 0.162, C 0.114, lowest 42%, α -0.33 0.98 -0.32; 3.1% rests on samples worth 1 independent ones
750 K: E +16.5, F +3.6, S 0.199, C 0.238, lowest 28%, α -0.31 0.93 -0.29; 14% rests on samples worth 2 independent ones
900 K: E +20.9, F +0.7, S 0.260, C 0.455, lowest 16%, α -0.28 0.80 -0.23; 36% rests on samples worth 2 independent ones
1050 K: E +28.1, F -3.2, S 0.346, C 0.632, lowest 7.9%, α -0.23 0.62 -0.16; 62% rests on samples worth 5 independent ones
1200 K: E +36.2, F -8.2, S 0.430, C 0.590, lowest 3.2%, α -0.19 0.44 -0.10; 81% rests on samples worth 14 independent ones
1500 K: E +47.6, F -20.8, S 0.529, C 0.304, lowest 0.5%, α -0.13 0.22 -0.04; 96% rests on samples worth 88 independent ones
1800 K: E +53.3, F -35.1, S 0.570, C 0.165, lowest 0.1%, α -0.10 0.12 -0.03; 99% rests on samples worth 209 independent ones

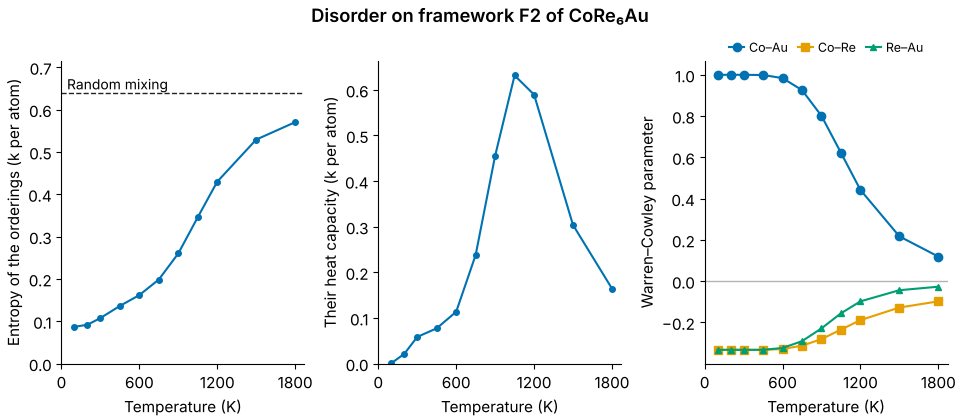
The orderings of framework F2 in equilibrium, without vibrations. Their entropy is 0.108 k per atom at 300 K and 0.260 at 900 K, against 0.638 for random mixing. A negative Warren–Cowley parameter means that unlike neighbours are commoner than by chance.

The lowest ordering of F2:
P21/m; a 7.240, b 4.383, c 7.272, α 90.0, β 98.4, γ 90.0
Co 2e 0.210 0.250 0.958
Re 2e 0.039 0.750 0.793
Re 2e 0.842 0.250 0.845
Re 2e 0.418 0.750 0.920
Re 2e 0.539 0.750 0.281
Re 2e 0.330 0.250 0.318
Re 2e 0.917 0.750 0.408
Au 2e 0.705 0.250 0.461
Co has 12 neighbours at 2.63–2.74 Å; Re has 12 neighbours at 2.63–2.94 Å; Au has 12 neighbours at 2.73–2.83 Å.
Volume 14.27 Å³/atom. Energy +11.8 meV/atom.

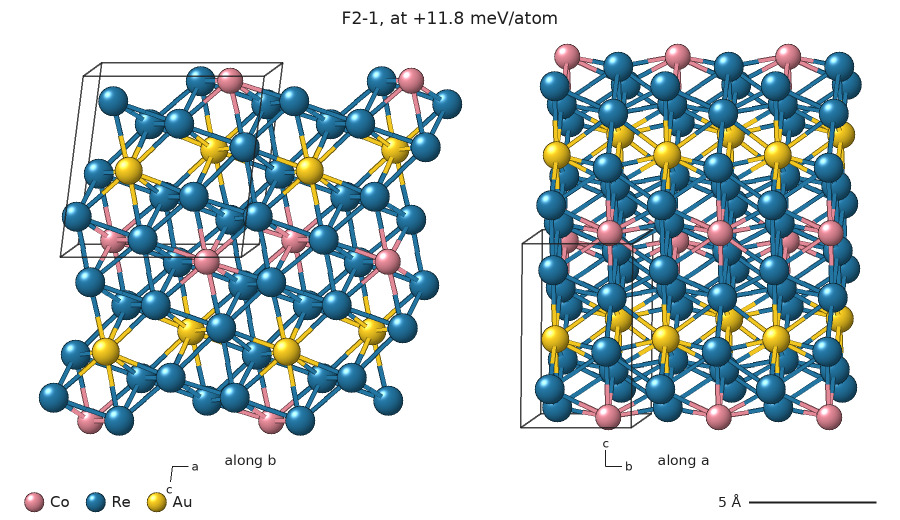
F2-1, at +11.8 meV/atom, seen along b (left) and along a (right), with its conventional cell outlined.

The special quasirandom structure of F2, relaxed:
P1; a 8.470, b 8.495, c 8.499, α 111.9, β 117.6, γ 99.2
Co 0.989 0.450 0.697
Co 0.634 0.922 0.046
Co 0.999 0.039 0.789
Co 0.877 0.084 0.465
Re 0.378 0.169 0.542
Re 0.243 0.205 0.199
Re 0.237 0.278 0.785
Re 0.125 0.328 0.466
Re 0.123 0.407 0.034
Re 0.873 0.580 0.951
Re 0.626 0.414 0.543
Re 0.509 0.461 0.214
Re 0.504 0.542 0.790
Re 0.376 0.577 0.455
Re 0.249 0.790 0.292
Re 0.114 0.834 0.952
Re 0.875 0.667 0.549
Re 0.748 0.718 0.204
Re 0.752 0.797 0.793
Re 0.637 0.836 0.469
Re 0.498 0.960 0.710
Re 0.377 0.083 0.956
Re 0.116 0.924 0.546
Re 0.995 0.960 0.215
Re 0.870 0.161 0.037
Re 0.762 0.210 0.713
Re 0.750 0.282 0.287
Re 0.618 0.332 0.951
Au 0.994 0.540 0.286
Au 0.370 0.661 0.039
Au 0.254 0.712 0.714
Au 0.505 0.039 0.291
Co has 12 neighbours at 2.59–2.85 Å; Re has 12 neighbours at 2.59–2.90 Å; Au has 12 neighbours at 2.67–2.85 Å.
Volume 14.36 Å³/atom. Energy +72.4 meV/atom.

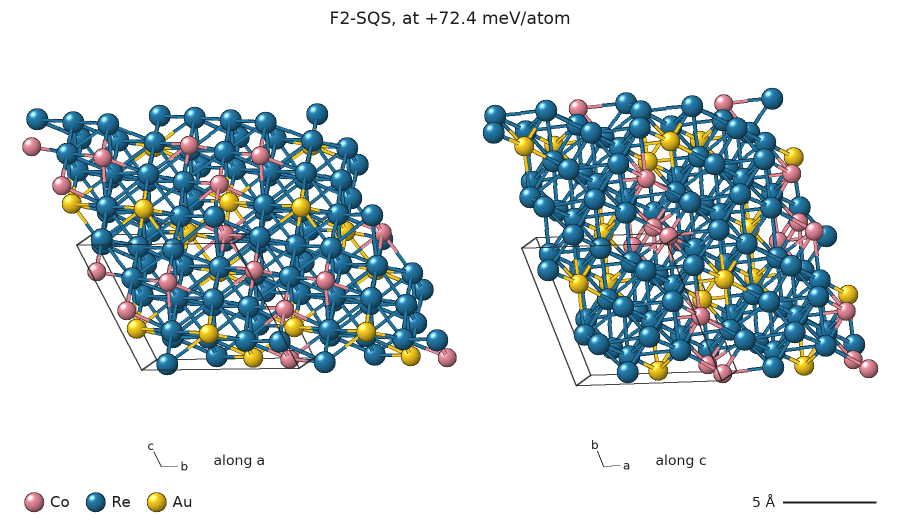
F2-SQS, at +72.4 meV/atom, seen along a (left) and along c (right), with its conventional cell outlined.

## Framework F3

Framework F3 was taken from state S1639. In its cell of 48 atoms, Co, Re and Au share sites, which gives 64373725848432 arrangements. With the shared sites taken as alike it has space group Cmcm, and 24 symmetry operations map the cell on itself. 1549 distinct ones were relaxed. A lattice cluster expansion proposed most of them, by importance sampling, but every energy is the potential's own.

At 300 K, kT = 0.02585 eV. For F3, the 10 largest terms g exp(−ΔE/kT), with ΔE in eV for the cell of 48 atoms above its lowest ordering, and g the number of arrangements that an ordering stands for:
12 × exp(−0.0000/0.02585) = 12
24 × exp(−0.0313/0.02585) = 7.139
24 × exp(−0.0404/0.02585) = 5.026
24 × exp(−0.0849/0.02585) = 0.899
24 × exp(−0.1001/0.02585) = 0.499
1821 × exp(−0.2143/0.02585) = 0.457
24 × exp(−0.1029/0.02585) = 0.4481
54.11 × exp(−0.1269/0.02585) = 0.3992
24 × exp(−0.1080/0.02585) = 0.3687
24 × exp(−0.1094/0.02585) = 0.3487
The other 1539 orderings add 1.98.
Z = 29.57, so F = −kT ln Z = -0.0876 eV for the cell, or -1.82 meV/atom. The mean ΔE is 0.0382 eV, so S = ln Z + ⟨ΔE⟩/kT = 3.387 + 1.478 = 4.864 k for the cell, against ln 64373725848432 = 31.796 k for a random arrangement.

At 900 K, kT = 0.07756 eV. For F3, the 10 largest terms g exp(−ΔE/kT), with ΔE in eV for the cell of 48 atoms above its lowest ordering, and g the number of arrangements that an ordering stands for:
2.031e+06 × exp(−0.6675/0.07756) = 371.3
1.068e+06 × exp(−0.6590/0.07756) = 218
2.036e+05 × exp(−0.5661/0.07756) = 137.6
1821 × exp(−0.2143/0.07756) = 114.9
2521 × exp(−0.2428/0.07756) = 110.1
8.384e+04 × exp(−0.5633/0.07756) = 58.78
1687 × exp(−0.2724/0.07756) = 50.27
5.744e+04 × exp(−0.5596/0.07756) = 42.23
2.284e+04 × exp(−0.4956/0.07756) = 38.34
1.112e+07 × exp(−0.9769/0.07756) = 37.65
The other 1539 orderings add 780.5.
Z = 1960, so F = −kT ln Z = -0.5879 eV for the cell, or -12.25 meV/atom. The mean ΔE is 0.5842 eV, so S = ln Z + ⟨ΔE⟩/kT = 7.581 + 7.532 = 15.113 k for the cell, against ln 64373725848432 = 31.796 k for a random arrangement.

For F3 against temperature: the mean energy and the free energy of the arrangements (meV/atom above the lowest state, without vibrations), their entropy and heat capacity (k per atom), the lowest ordering's share, and the Warren–Cowley parameters of nearest shared sites (Co-Re, Co-Au, Re-Au), which are negative where unlike neighbours are commoner than by chance. Where the atoms' sizes differ much, that shell can miss the longer bonds, and since the parameters are normalised by the overall composition they can then pass their usual bounds. An ordering's symmetry copies count as arrangements here. A random arrangement's entropy is 0.662 k per atom.
100 K: E +45.9, F +45.4, S 0.059, C 0.020, lowest 93%, α 0.13 -0.33 0.44
200 K: E +46.1, F +44.8, S 0.079, C 0.039, lowest 64%, α 0.14 -0.33 0.43
300 K: E +46.6, F +44.0, S 0.101, C 0.080, lowest 41%, α 0.15 -0.36 0.42; 5.5% rests on samples worth 5 independent ones
450 K: E +48.1, F +42.4, S 0.146, C 0.135, lowest 17%, α 0.17 -0.46 0.40; 30% rests on samples worth 5 independent ones
600 K: E +50.3, F +40.2, S 0.195, C 0.232, lowest 6.6%, α 0.19 -0.56 0.39; 59% rests on samples worth 7 independent ones
750 K: E +54.0, F +37.3, S 0.258, C 0.310, lowest 2.1%, α 0.18 -0.64 0.38; 81% rests on samples worth 13 independent ones
900 K: E +58.0, F +33.6, S 0.315, C 0.316, lowest 0.6%, α 0.16 -0.65 0.36; 92% rests on samples worth 13 independent ones
1050 K: E +62.3, F +29.2, S 0.366, C 0.346, lowest 0.2%, α 0.12 -0.56 0.32; 97% rests on samples worth 16 independent ones
1200 K: E +66.8, F +24.2, S 0.413, C 0.352, lowest 0.1%, α 0.09 -0.41 0.27; 99% rests on samples worth 24 independent ones
1500 K: E +75.6, F +12.5, S 0.488, C 0.320, lowest under 0.05%, α 0.03 -0.17 0.17; 100% rests on samples worth 43 independent ones
1800 K: E +83.1, F -0.9, S 0.541, C 0.257, lowest under 0.05%, α 0.00 -0.06 0.10; 100% rests on samples worth 66 independent ones

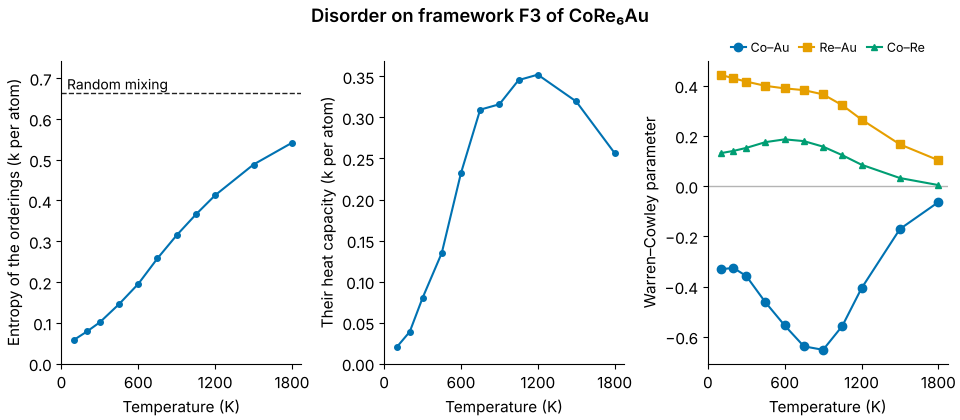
The orderings of framework F3 in equilibrium, without vibrations. Their entropy is 0.101 k per atom at 300 K and 0.315 at 900 K, against 0.662 for random mixing. A negative Warren–Cowley parameter means that unlike neighbours are commoner than by chance.

The lowest ordering of F3:
Cm; a 10.029, b 8.215, c 16.807, α 90.0, β 90.0, γ 90.0
Co 2a 0.132 0.500 0.979
Co 4b 0.135 0.333 0.253
Co 4b 0.860 0.669 0.750
Co 2a 0.636 0.500 0.254
Re 2a 0.486 0.500 0.883
Re 4b 0.020 0.334 0.385
Re 2a 0.485 0.500 0.615
Re 2a 0.255 0.500 0.364
Re 4b 0.243 0.329 0.636
Re 4b 0.246 0.330 0.864
Re 4b 0.858 0.836 0.004
Re 4b 0.866 0.834 0.491
Re 2a 0.133 0.500 0.511
Re 2a 0.082 0.500 0.749
Re 4b 0.913 0.834 0.259
Re 2a 0.360 0.500 0.749
Re 4b 0.980 0.666 0.881
Re 2a 0.521 0.500 0.385
Re 4b 0.979 0.667 0.617
Re 4b 0.755 0.667 0.364
Re 2a 0.745 0.500 0.639
Re 2a 0.746 0.500 0.859
Re 4b 0.134 0.171 0.984
Re 2a 0.862 0.500 0.002
Re 2a 0.866 0.500 0.491
Re 4b 0.135 0.168 0.510
Re 4b 0.092 0.170 0.749
Re 2a 0.913 0.500 0.259
Au 4b 0.021 0.335 0.112
Au 2a 0.257 0.500 0.140
Au 2a 0.520 0.500 0.116
Au 4b 0.759 0.667 0.140
Co has 9 to 12 neighbours at 2.49–2.97 Å (uncounted ones from 2.74, among them Co); Re has 11 to 13 neighbours at 2.49–3.03 Å; Au has 12 neighbours at 2.60–3.03 Å.
Volume 14.42 Å³/atom. Energy +45.8 meV/atom.

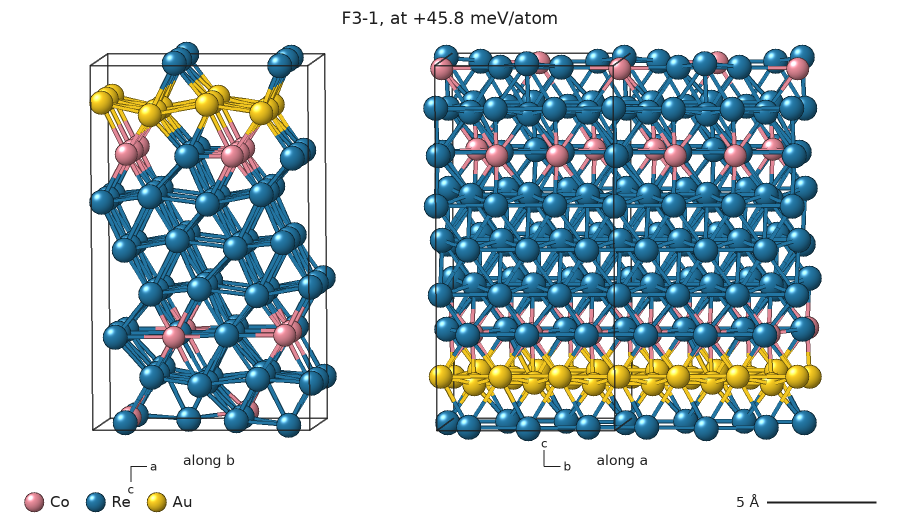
F3-1, at +45.8 meV/atom, seen along b (left) and along a (right), with its conventional cell outlined.

The special quasirandom structure of F3, relaxed:
P1; a 6.478, b 6.493, c 16.846, α 89.8, β 89.7, γ 78.4
Co 0.640 0.317 0.607
Co 0.013 0.015 0.384
Co 0.302 0.966 0.995
Co 0.338 0.670 0.111
Co 0.779 0.747 0.134
Co 0.082 0.425 0.135
Re 0.018 0.013 0.113
Re 0.650 0.321 0.893
Re 0.246 0.246 0.632
Re 0.424 0.082 0.363
Re 0.250 0.253 0.872
Re 0.366 0.364 0.012
Re 0.296 0.970 0.505
Re 0.363 0.373 0.491
Re 0.403 0.402 0.246
Re 0.258 0.927 0.747
Re 0.127 0.137 0.249
Re 0.978 0.984 0.613
Re 0.353 0.693 0.385
Re 0.572 0.917 0.632
Re 0.755 0.761 0.365
Re 0.571 0.913 0.868
Re 0.694 0.029 0.012
Re 0.632 0.637 0.996
Re 0.631 0.630 0.509
Re 0.699 0.029 0.490
Re 0.745 0.072 0.254
Re 0.590 0.612 0.749
Re 0.864 0.857 0.750
Re 0.690 0.359 0.116
Re 0.323 0.652 0.890
Re 0.319 0.652 0.613
Re 0.682 0.346 0.382
Re 0.906 0.575 0.633
Re 0.910 0.582 0.868
Re 0.040 0.688 0.013
Re 0.972 0.300 0.995
Re 0.955 0.301 0.508
Re 0.035 0.705 0.489
Re 0.069 0.739 0.248
Re 0.811 0.471 0.247
Re 0.200 0.533 0.751
Au 0.419 0.093 0.132
Au 0.534 0.202 0.749
Au 0.988 0.979 0.891
Au 0.475 0.796 0.242
Au 0.090 0.420 0.366
Au 0.930 0.269 0.750
Co has 10 to 12 neighbours at 2.53–3.05 Å (uncounted ones from 2.92); Re has 11 to 13 neighbours at 2.50–3.04 Å (uncounted ones from 2.89); Au has 11 or 12 neighbours at 2.57–3.00 Å (uncounted ones from 2.92).
Volume 14.46 Å³/atom. Energy +121.3 meV/atom.

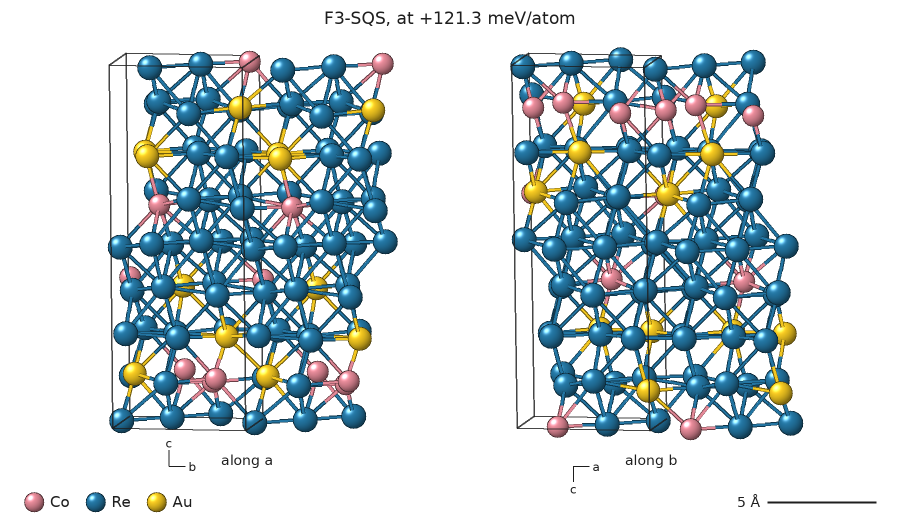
F3-SQS, at +121.3 meV/atom, seen along a (left) and along b (right), with its conventional cell outlined.

## Competing phases

14 phases of these elements were relaxed in the same potential. They are known or predicted structures, some with an element swapped. The lowest mixture of them with the composition CoRe6Au, by shares of the atoms, with formation energies in eV per atom:
0.1250 of Au (Fm-3m), 0.0000
0.3750 of Re (P63/mmc), 0.0000
0.5000 of CoRe3 (P63/mmc), -0.0367
The mixture's formation energy is -0.0183 and that of the lowest state of CoRe6Au is 0.0650 eV per atom, so the crystal lies 83.4 meV/atom above the mixture at 0 K, without zero-point energy. At 0 K in this potential, CoRe6Au is unstable against decomposition into Au, Re and CoRe3. A competing phase that the list lacks would raise that height.

Other phases, with the space group that each started in, its formation energy in eV per atom and its height in meV per atom above that mixture's plane:
Au (P63/mmc) 0.008, +8
Au (Cmcm) 0.008, +8
Re (R-3m) 0.021, +21
Re (P63/mmc) 0.026, +26
CoRe5 (P-62m) 0.008, +32
Re (Fm-3m) 0.075, +74
Co (P-3m1) 0.000, +147
Co (P63/mmc) 0.000, +147
Co (P63/mmc) 0.004, +151
Co (Fm-3m) 0.009, +156

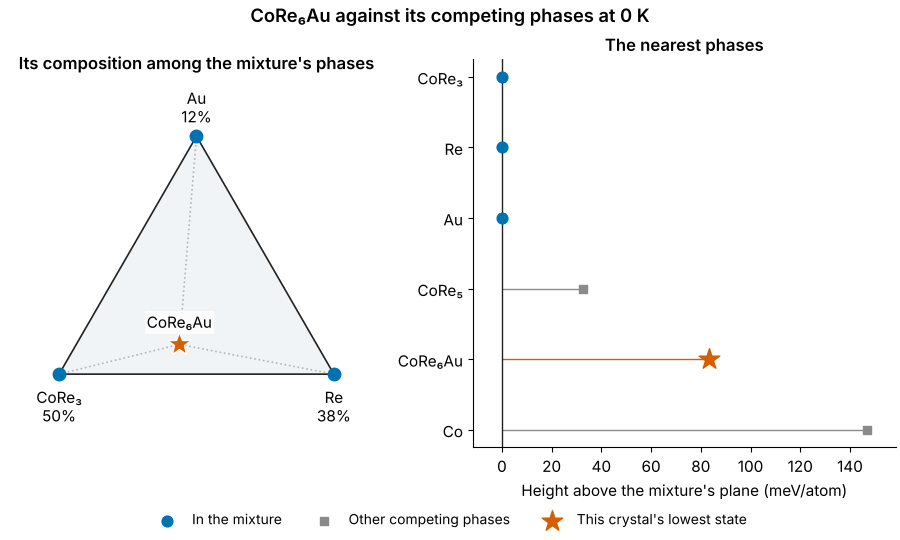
At 0 K the lowest state of CoRe6Au lies 83.4 meV/atom above the lowest mixture of the competing phases that were tried, which by shares of the atoms is 50% CoRe3, 38% Re and 12% Au. On the right, the lowest form of each nearby phase is set against a plane through the mixture's energies.

## The polymorphs against temperature

A polymorph is one ordered structure, or one framework with all its orderings, and states of nearly the same structure count as one. Its free energy is its static energy, with the free energy of its own orderings if it has any, plus harmonic vibrations, which for a framework are interpolated between those of up to three orderings. The symmetry copies of a framework's lowest ordering don't count as entropy in it. Polymorphs don't mix: at each temperature the crystal takes the one of lowest free energy. The harmonic estimate flatters floppy frameworks, above all when hot, and knows nothing of melting. Orderings are worked out for only a few frameworks at most, so any other polymorph has no entropy of mixing, and its free energy is an upper bound.

The polymorphs in order of free energy at 300 K, with the space group (at a tolerance of its own, so it can differ from the other tables') and the volume in Å³/atom of the lowest state, and the energy in meV per atom above the products: static, and then the free energy at 100, 300, 600 and 900 K:
F1, Pmmn, 14.25: +83.4; +87.3, +92.2, +98.3, +104.0 (orderings of one framework, which takes in F2)
F3, Cm, 14.42: +129.2; +128.7, +126.8, +121.9, +115.2 (orderings of one framework; soft modes, so its free energy is rough)
S2426, P63/mmc, 14.28: +188.8; +193.0, +198.9, +208.5, +218.2 (vibrations borrowed from the most alike state)
S2497, P212121, 14.39: +204.3; +207.7, +212.7, +220.8, +229.0 (vibrations borrowed from the most alike state)
S2543, P4132, 14.43: +210.6; +213.4, +217.6, +224.3, +231.1 (vibrations borrowed from the most alike state)

Would CoRe6Au split into other compounds? At each temperature in K, its lowest polymorph, that polymorph's free energy in meV per atom above the products', so that it splits where this is positive, and the reaction:
0 (static): S1, +83.4; CoRe6Au → Au + 3 Re + CoRe3
100: F1, +87.3; CoRe6Au → Au + 3 Re + CoRe3
200: F1, +89.8; CoRe6Au → Au + 3 Re + CoRe3
300: F1, +92.2; CoRe6Au → Au + 3 Re + CoRe3
450: F1, +95.3; CoRe6Au → Au + 3 Re + CoRe3
600: F1, +98.3; CoRe6Au → Au + 3 Re + CoRe3
750: F1, +101.2; CoRe6Au → Au + 3 Re + CoRe3
900: F1, +104.0; CoRe6Au → Au + 3 Re + CoRe3

In this potential, at 100, 200, 300, 450, 600, 750 and 900 K CoRe6Au is unstable, and would split into Au, CoRe3 and Re. The products are the lowest mixture of the competing phases at each temperature, as ordered harmonic solids or ideal gases at 1 bar. There are no liquids, so a temperature at which a gas appears is rough. They form no solid solutions, which flatters a hot crystal. Nothing here says how fast it would split.

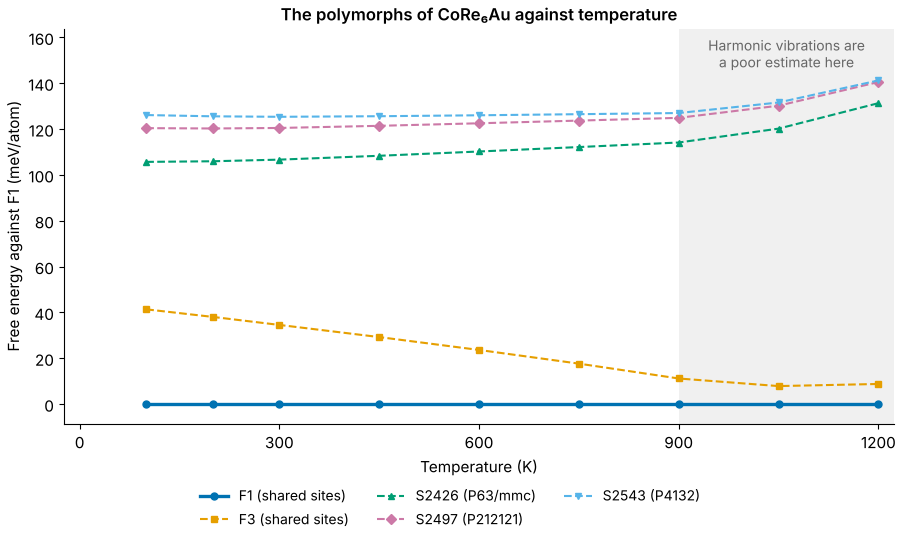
The free energies of the 5 polymorphs that come nearest to the lowest at some temperature up to 900 K, each with harmonic vibrations and any orderings of its own. The lowest is F1 from 100 to 900 K. The next is F3 at 300 K, 34.6 meV/atom higher, and F3 at 900 K, 11.2 meV/atom higher. Dashed lines are rough: F3 owes much to soft modes, where the harmonic estimate is poor, and S2426, S2497 and S2543 have a like state's vibrations.

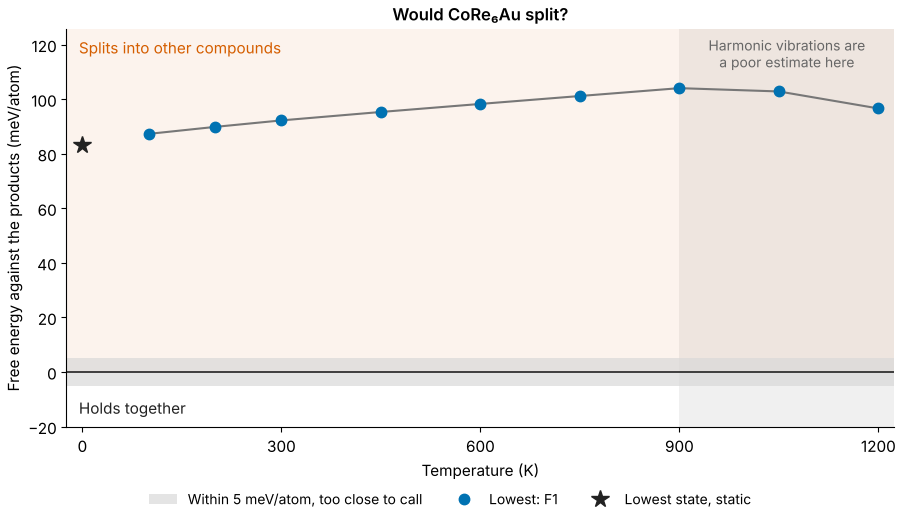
The free energy of the lowest polymorph against the lowest products at each temperature, in the learned potential with harmonic vibrations on both sides. It lies at +92.2 meV/atom at 300 K and +104.0 at 900 K. The products are Au, CoRe3 and Re at 300 K, and the same at 900 K. They form no solid solutions, and nothing is allowed to melt.
